# Growing a film: the amorphous limit and substrates: AgB3PbF12, polymorph S1

The nominal charges in AgB3PbF12 are Ag +1, B +3, Pb +2 and F -1.

Five copies of S1, of 102 atoms each, were melted in the learned potential at 1600 K, which is superheated and no melting point, and held there for 8 ps. Each liquid was relaxed as it stood, and also cooled from 1200 to 320 K at 27.5 K/ps and then relaxed.

To melt it, the crystal was expanded and heated in steps. The slowest element's mean square displacement in each step, as the median of the five, and then in each held liquid over its second half:
```
1200 K  2.23 Å²
1600 K  4.66 Å²
in the liquids: 8.4 11.4 10.9 4.9 13.0 Å²
```

Energies in meV/atom at 0 K. Strongest Bragg peak (S1 has 0.33; above 0.5 not counted as a glass, a test that a recrystallised sample would pass here). Share of the nominal anions bonded to another one.
```
melt  quench   E - E(S1)  V/V(S1)  Bragg peak  paired anions
   1  at once      +63.5     1.08        0.12           0.00
   2  at once      +58.0     1.10        0.16           0.00
   3  at once      +60.4     1.09        0.13           0.00
   4  at once      +81.1     1.11        0.16           0.00
   5  at once      +58.6     1.06        0.10           0.00
   1  cooled       +52.0     1.09        0.16           0.00
   2  cooled       +59.0     1.15        0.12           0.00
   3  cooled       +45.0     1.07        0.13           0.00
   4  cooled       +44.5     1.05        0.14           0.00
   5  cooled       +54.3     1.12        0.13           0.00
at once: 5 glasses, lowest +58.0, mean +64.3, standard deviation 9.6
cooled: 5 glasses, lowest +44.5, mean +51.0, standard deviation 6.2
```

The samples are small and were cooled in picoseconds, so a real amorphous film would lie lower, and the limit is an upper bound. The standard deviation is between melts, and leaves out the error of the potential. Only lattices were compared, with nothing calculated of the interface or of reactions at it. Matches in large cells often arise by chance.

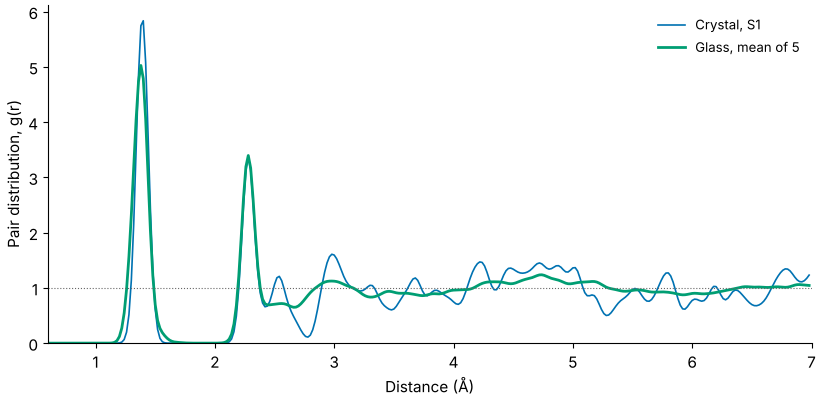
The pair distribution of all atoms in S1 and in the cooled glasses, broadened by 0.05 Å.

Each close polymorph's matches follow. Planes are indexed in the conventional cell on the first line, and a positive strain stretches the film.

```
S1: P2_1, a b c 8.884 6.141 8.999, angles 90.0 119.4 90.0, from DFT
substrate  face        film plane  cells, film:substrate  area (Å²)  film's strains (%)
BaF2       (1 1 0)     (0 0 1)                       1:2       53.8  +0.40 -1.85
MgO        (1 1 1)     (0 1 0)                       1:9       68.3  -0.01 -1.95
LiNbO3     (0 0 0 1)   (0 1 0)                       1:3       68.0  -0.25 -2.19
Cu         (1 1 1)     (0 1 0)                      1:13       71.4  +2.21 +0.22
substrates that match: 4 of 29
```

```
F3: P-1, a b c 5.058 8.538 10.090, angles 74.2 88.1 88.1, from DFT, at this ordering's positions with shared sites taken as one
substrate  face        film plane  cells, film:substrate  area (Å²)  film's strains (%)
Au         (1 1 1)     (0 0 1)                       1:6       43.7  +2.81 -1.42
Cu         (1 1 1)     (0 1 2)                      1:16       87.8  +1.11 -0.75
Pt         (1 1 1)     (0 0 1)                      2:13       86.9  +2.46 -1.76
MgO        (1 1 1)     (0 1 -1)                     1:10       75.9  +2.75 -1.81
LiF        (0 0 1)     (0 1 0)                      2:13      102.8  +2.04 -1.22
LiNbO3     (0 0 0 1)   (0 1 2)                       1:4       90.6  +2.71 +0.82
substrates that match: 7 of 29, the first 6 shown
```

```
S14: P2_1, a b c 6.712 8.991 6.812, angles 90.0 98.4 90.0, from DFT
substrate  face        film plane  cells, film:substrate  area (Å²)  film's strains (%)
Cu         (1 1 1)     (0 1 0)                       1:8       43.9  -0.70 -2.21
CdTe       (1 1 0)     (0 0 1)                       1:2       60.2  +2.61 -2.81
KTaO3      (0 0 1)     (1 0 -1)                      1:5       79.3  +0.74 -0.97
GaAs       (0 0 1)     (1 0 -1)                      1:5       79.8  +1.07 -0.65
LiF        (0 0 1)     (1 0 -1)                     1:10       79.1  +0.62 -1.09
Ge         (0 0 1)     (1 0 -1)                      1:5       79.9  +1.15 -0.57
substrates that match: 11 of 29, the first 6 shown
```

```
S13: P-1, a b c 4.479 9.436 10.390, angles 83.0 87.6 79.2, from DFT
substrate  face        film plane  cells, film:substrate  area (Å²)  film's strains (%)
Cu         (1 1 1)     (0 1 0)                      2:17       93.3  +1.92 -1.52
MgF2       (1 1 0)     (0 1 1)                       2:6      118.1  +1.63 -0.81
TiO2       (1 1 0)     (0 1 1)                       2:6      114.8  -0.44 -1.64
MgO        (1 1 1)     (0 1 1)                      2:15      113.8  -0.61 -2.26
BaF2       (1 1 1)     (0 1 1)                       2:7      115.2  +1.19 -2.82
substrates that match: 5 of 29
```

```
S16: P1, a b c 4.468 9.427 10.427, angles 83.4 87.7 78.8, from DFT
substrate  face        film plane  cells, film:substrate  area (Å²)  film's strains (%)
Cu         (1 1 1)     (0 1 0)                      2:17       93.3  +2.13 -1.84
KCl        (0 0 1)     (0 2 1)                       1:5       97.0  +2.28 -2.79
TiO2       (1 1 0)     (0 1 1)                       2:6      114.8  -0.80 -1.52
MgF2       (1 1 0)     (0 1 1)                       2:6      118.1  +1.75 -1.16
MgO        (1 1 1)     (0 1 1)                      2:15      113.8  -0.57 -2.53
BaF2       (1 1 1)     (0 1 1)                       2:7      115.2  +0.91 -2.79
substrates that match: 6 of 29
```

```
S9: P1, a b c 6.542 7.000 8.980, angles 90.4 90.1 98.1, from DFT
substrate  face        film plane  cells, film:substrate  area (Å²)  film's strains (%)
MgF2       (1 1 0)     (0 1 0)                       1:3       59.1  +1.23 -0.68
TiO2       (1 1 0)     (0 1 0)                       1:3       57.4  -0.90 -1.44
CdTe       (1 1 0)     (0 1 0)                       1:2       60.2  +2.74 -0.29
KTaO3      (1 1 0)     (0 0 1)                       2:4       89.7  +1.58 -2.63
ZnO        (0 0 0 1)   (0 0 1)                      2:10       90.4  +1.45 -1.74
Ge         (1 1 0)     (0 0 1)                       2:4       90.4  +1.99 -2.24
substrates that match: 10 of 29, the first 6 shown
```

```
S27: P1, a b c 4.454 9.447 10.485, angles 83.6 86.3 78.4, from DFT
substrate  face        film plane  cells, film:substrate  area (Å²)  film's strains (%)
KCl        (0 0 1)     (0 2 1)                       1:5       97.0  +0.91 -1.87
NaCl       (0 0 1)     (0 1 0)                       2:6       92.4  +1.09 -1.88
Cu         (1 1 1)     (0 1 0)                      2:17       93.3  +1.92 -1.74
LiF        (0 0 1)     (0 1 0)                      2:12       94.9  +2.43 -0.58
KTaO3      (0 0 1)     (0 1 0)                       2:6       95.1  +2.55 -0.46
SrTiO3     (0 0 1)     (0 1 0)                       2:6       91.1  +0.37 -2.59
substrates that match: 11 of 29, the first 6 shown
```

```
F1: P-1, a b c 4.852 9.123 10.030, angles 91.3 92.5 90.0, from DFT, at this ordering's positions with shared sites taken as one
substrate  face        film plane  cells, film:substrate  area (Å²)  film's strains (%)
Pt         (1 1 1)     (0 1 1)                      1:10       66.8  +2.26 -1.67
AlN        (0 0 0 1)   (1 0 -1)                     1:12      100.0  +2.25 -2.09
LaAlO3     (0 0 0 1)   (1 0 -1)                      1:4       99.2  +1.86 -2.46
KCl        (0 0 1)     (0 1 0)                       2:5       97.0  +2.71 -2.82
MgO        (1 1 1)     (1 0 0)                      1:12       91.1  +2.50 -2.87
SiC        (0 0 0 1)   (1 0 -1)                     1:12       98.2  +1.34 -2.95
substrates that match: 6 of 29
```

```
F2: P-1, a b c 6.364 7.367 9.674, angles 107.1 99.9 91.0, from DFT, at this ordering's positions with shared sites taken as one
substrate  face        film plane  cells, film:substrate  area (Å²)  film's strains (%)
Pt         (1 1 1)     (1 0 0)                      1:10       66.8  +0.88 -2.73
AlN        (0 0 0 1)   (0 1 1)                      1:10       83.3  -1.86 -2.58
InP        (1 1 1)     (0 0 1)                       2:6       90.0  -1.14 -2.87
TiO2       (1 1 0)     (0 0 1)                       2:5       95.6  +2.23 -0.22
ZnO        (0 0 0 1)   (0 1 1)                      1:10       90.4  +2.23 +1.48
Al2O3      (0 0 0 1)   (0 1 0)                       2:6      117.2  -0.81 -2.56
substrates that match: 6 of 29
```

```
S23: P1, a b c 4.613 9.571 10.178, angles 86.5 87.7 89.7, from DFT
substrate  face        film plane  cells, film:substrate  area (Å²)  film's strains (%)
TiO2       (0 0 1)     (0 1 1)                       1:3       63.0  +2.21 -1.24
MgF2       (0 0 1)     (0 1 1)                       1:3       63.3  +2.48 -0.97
CdTe       (0 0 1)     (0 1 1)                       1:3       63.8  +2.87 -0.59
MgO        (0 0 1)     (0 0 1)                      2:10       87.6  +1.48 -2.20
InP        (0 0 1)     (0 0 1)                       2:5       86.6  +0.90 -2.77
Cu         (1 1 1)     (0 1 0)                      2:17       93.3  +1.76 -2.25
substrates that match: 6 of 29
```

```
S11: P1, a b c 4.864 8.924 10.264, angles 90.6 92.2 90.3, from DFT
substrate  face        film plane  cells, film:substrate  area (Å²)  film's strains (%)
Pt         (1 1 1)     (0 1 1)                      1:10       66.8  +2.16 -1.56
Cu         (1 1 1)     (1 0 0)                      1:16       87.8  -1.54 -2.59
Au         (1 1 1)     (1 0 0)                      1:12       87.5  -1.74 -2.79
MgO        (1 1 1)     (1 0 0)                      1:12       91.1  +0.26 -0.81
LiNbO3     (0 0 0 1)   (1 0 0)                       1:4       90.6  +0.02 -1.05
Al2O3      (0 1 -1 2)  (0 1 -2)                      1:4       97.2  +0.38 -2.83
substrates that match: 6 of 29
```

```
S32: P1, a b c 4.979 8.857 10.197, angles 86.7 89.9 90.0, from DFT
substrate  face        film plane  cells, film:substrate  area (Å²)  film's strains (%)
Cu         (1 1 1)     (0 0 1)                       1:8       43.9  +1.13 -1.53
Au         (1 1 1)     (0 0 1)                       1:6       43.7  +0.92 -1.73
LiNbO3     (0 0 0 1)   (0 0 1)                       1:2       45.3  +2.73 +0.03
MgO        (1 1 1)     (0 0 1)                       1:6       45.5  +2.98 +0.27
Al2O3      (0 1 -1 2)  (0 1 -1)                      1:3       72.9  +2.80 +2.58
CaF2       (1 1 1)     (0 0 1)                       2:7       88.8  +1.68 -0.99
substrates that match: 11 of 29, the first 6 shown
```

```
S260: P6_3, a b c 8.963 8.963 6.136, angles 90.0 90.0 120.0, from DFT
substrate  face        film plane  cells, film:substrate  area (Å²)  film's strains (%)
BaF2       (1 1 0)     (1 0 0)                       1:2       53.8  +0.48 -2.71
MgO        (1 1 1)     (0 0 1)                       1:9       68.3  -0.91 -0.91
LiNbO3     (0 0 0 1)   (0 0 1)                       1:3       68.0  -1.15 -1.15
Cu         (1 1 1)     (0 0 1)                      1:12       65.9  -2.68 -2.68
Au         (1 1 1)     (0 0 1)                       1:9       65.6  -2.89 -2.89
SiC        (0 0 0 1)   (0 0 1)                       1:9       73.6  +2.89 +2.89
substrates that match: 12 of 29, the first 6 shown
```

Those substrates' conventional cells, in Å, as relaxed in r²SCAN+rVV10:
```
BaF2     Fm-3m     6.166 6.166 6.166
MgO      Fm-3m     4.187 4.187 4.187
LiNbO3   R3c       5.115 5.115 13.844
Cu       Fm-3m     3.561 3.561 3.561
Au       Fm-3m     4.103 4.103 4.103
Pt       Fm-3m     3.929 3.929 3.929
LiF      Fm-3m     3.977 3.977 3.977
CdTe     F-43m     6.523 6.523 6.523
KTaO3    Pm-3m     3.982 3.982 3.982
GaAs     F-43m     5.649 5.649 5.649
Ge       Fd-3m     5.654 5.654 5.654
MgF2     P4_2/mnm  4.595 4.595 3.030
TiO2     P4_2/mnm  4.583 4.583 2.951
KCl      Fm-3m     6.230 6.230 6.230
ZnO      P6_3mc    3.231 3.231 5.201
NaCl     Fm-3m     5.551 5.551 5.551
SrTiO3   Pm-3m     3.897 3.897 3.897
AlN      P6_3mc    3.101 3.101 4.969
LaAlO3   R-3c      5.351 5.351 13.075
SiC      P6_3mc    3.074 3.074 10.063
InP      F-43m     5.887 5.887 5.887
Al2O3    R-3c      4.750 4.750 12.962
CaF2     Fm-3m     5.413 5.413 5.413
```
